# The vibrations of Sc2Ti3Si3H30

The nominal charges in Sc2Ti3Si3H30 are Sc +3, Ti +4, Si +4 and H -1. These are the harmonic vibrations of its low states, in a learned interatomic potential.

## S1, at 0.0 meV/atom

Harmonic phonons, in a supercell of 152 atoms: the mean frequency is 27.43 THz and the highest 131.38 THz.
This small supercell only interpolates most wave vectors, so imaginary modes in it are weak evidence of instability. They came out at q = (0, 0.5, 0), 1.90i THz (its cell is too large to follow); q = (0, 0.5, 0.5), 1.89i THz (its cell is too large to follow); q = (0.5, 0, 0), 1.70i THz (its cell is too large to follow); q = (0.5, 0, 0.5), 1.70i THz (its cell is too large to follow).
On the mesh, 0.9% of the modes came out below 0.3i THz. Imaginary modes count as real in what follows.
The zero-point energy is 170.3 meV/atom. The vibrational free energy is 147.3 meV/atom at 300 K and -3.1 at 900 K, with entropies of 1.76 and 3.87 k per atom.

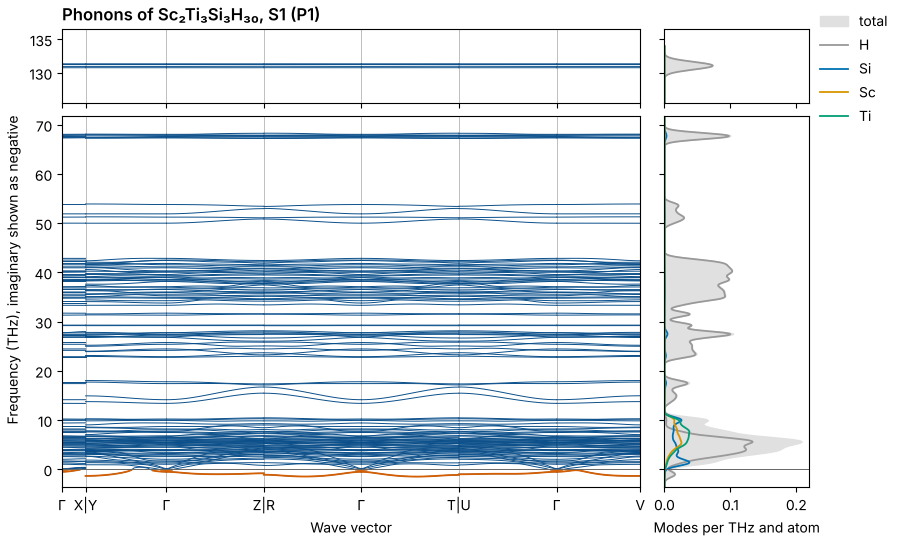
The phonon dispersion of S1, the lowest state, and its density of states by element, from finite displacements in a supercell of 1216 atoms in the learned potential, with no splitting of longitudinal and transverse optical modes at Γ (the frequency axis is broken). Branches fall to 1.49i THz, but the energy rises when the atoms are moved along the softest, so that may be a roughness of the potential, and is no sound sign of an instability. The top tenth of the frequency range, which ends near 131.4 THz, is 100% H by kinetic energy.

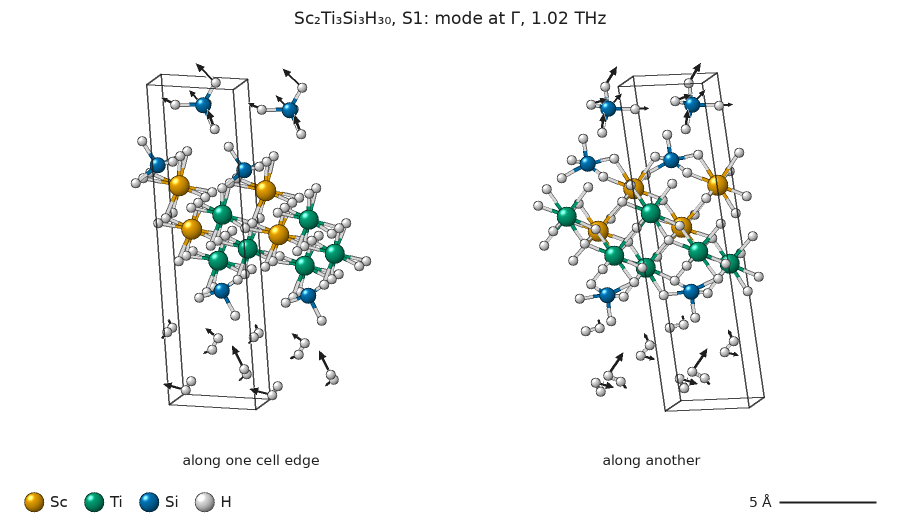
The lowest real optical mode at Γ, in S1: 1.02 THz (34 cm⁻¹). By kinetic energy it is 65% Si and 27% H. The arrows give the atoms' displacements, much enlarged and seen along two edges of the cell. Those under 15% of the largest are left out.

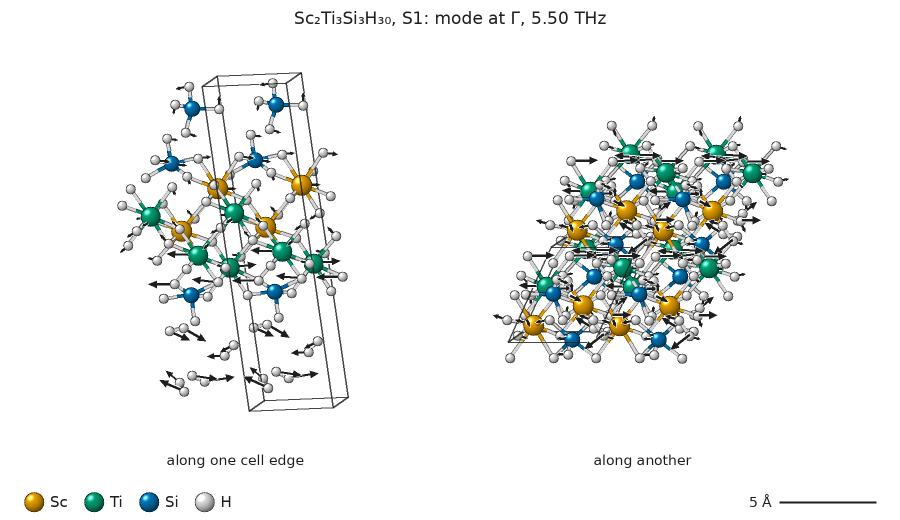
The mode at Γ in which Ti carries most of the motion, in S1: 5.50 THz (183 cm⁻¹). By kinetic energy it is 76% Ti and 11% H. The arrows give the atoms' displacements, much enlarged and seen along two edges of the cell. Those under 15% of the largest are left out.

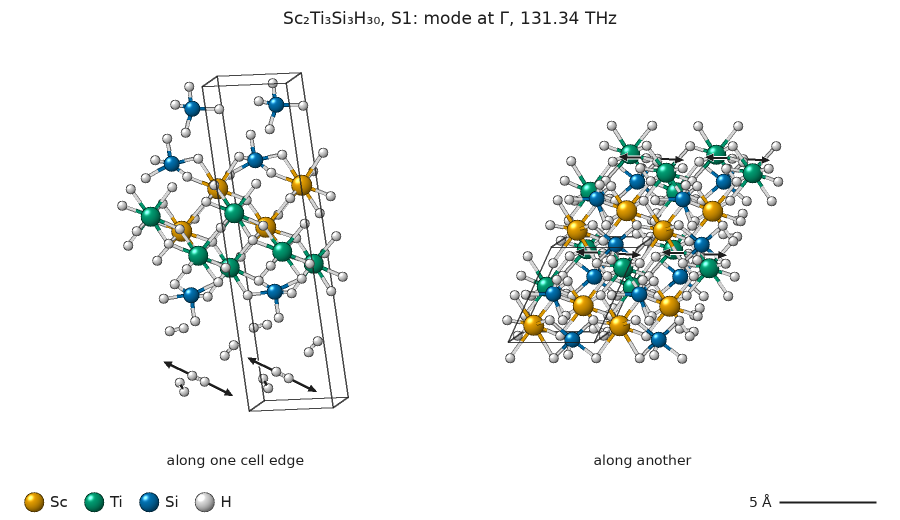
The highest mode at Γ, in S1: 131.34 THz (4381 cm⁻¹). By kinetic energy it is 100% H. The arrows give the atoms' displacements, much enlarged and seen along two edges of the cell. Those under 15% of the largest are left out.

## S5, at +0.2 meV/atom

Harmonic phonons, in a supercell of 152 atoms: the mean frequency is 27.41 THz and the highest 131.29 THz.
This small supercell only interpolates most wave vectors, so imaginary modes in it are weak evidence of instability. They came out at q = (0, 0.5, 0.5), 2.12i THz (its cell is too large to follow); q = (0, 0.5, 0), 2.12i THz (its cell is too large to follow); q = (0.5, 0.5, 0), 1.37i THz (its cell is too large to follow); q = (0.5, 0.5, 0.5), 1.37i THz (its cell is too large to follow).
On the mesh, 1.5% of the modes came out below 0.3i THz. Imaginary modes count as real in what follows.
The zero-point energy is 170.2 meV/atom. The vibrational free energy is 146.4 meV/atom at 300 K and -5.9 at 900 K, with entropies of 1.79 and 3.91 k per atom.

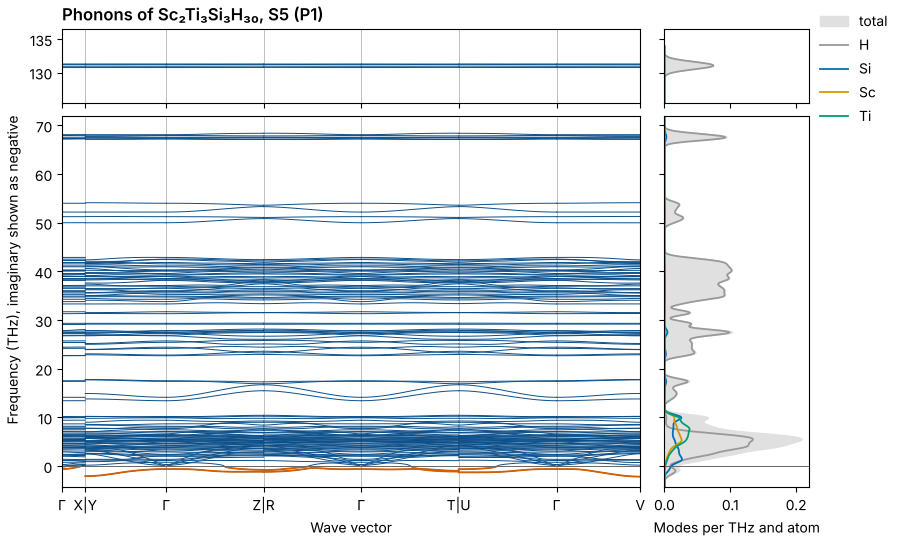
The phonon dispersion of S5, at +0.2 meV/atom, and its density of states by element, from finite displacements in a supercell of 1216 atoms in the learned potential, with no splitting of longitudinal and transverse optical modes at Γ (the frequency axis is broken). Branches fall to 2.15i THz, but the energy rises when the atoms are moved along the softest, so that may be a roughness of the potential, and is no sound sign of an instability. The top tenth of the frequency range, which ends near 131.3 THz, is 100% H by kinetic energy.

## S17, at +2.3 meV/atom

Harmonic phonons, in a supercell of 190 atoms: the mean frequency is 23.40 THz and the highest 131.52 THz.
This small supercell only interpolates most wave vectors, so imaginary modes in it are weak evidence of instability. They came out at q = (0.5, 0, 0), 5.90i THz (its cell is too large to follow); q = (0.5, 0, 0.5), 5.90i THz (its cell is too large to follow); q = (0.5, 0.5, 0.5), 3.29i THz (its cell is too large to follow); q = (0.5, 0.5, 0), 3.29i THz (its cell is too large to follow).
On the mesh, 3.9% of the modes came out below 0.3i THz. Imaginary modes count as real in what follows.
The zero-point energy is 146.2 meV/atom. The vibrational free energy is 107.0 meV/atom at 300 K and -116.7 at 900 K, with entropies of 2.88 and 5.42 k per atom.

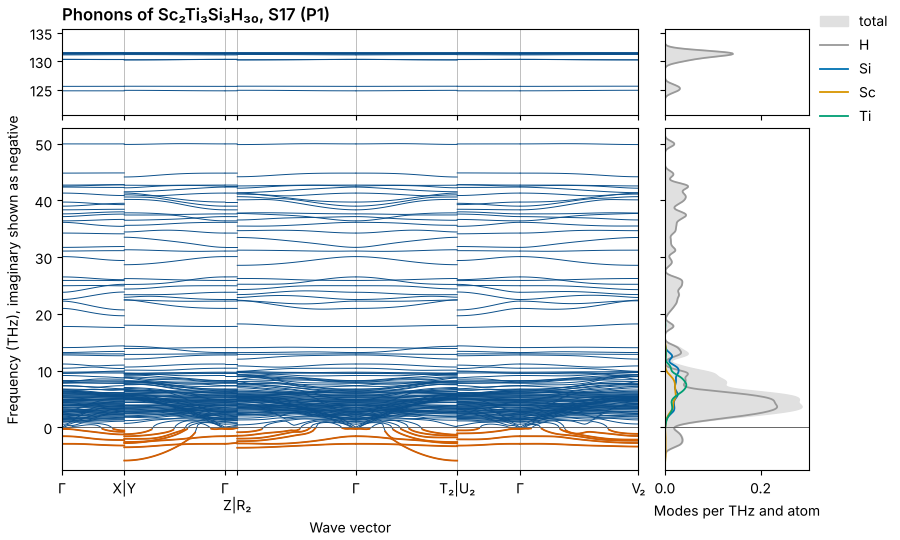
The phonon dispersion of S17, at +2.3 meV/atom, and its density of states by element, from finite displacements in a supercell of 1216 atoms in the learned potential, with no splitting of longitudinal and transverse optical modes at Γ (the frequency axis is broken). Branches fall to 5.89i THz, and 4.0% of all modes lie below 0.3i THz, so it is dynamically unstable. The top tenth of the frequency range, which ends near 131.6 THz, is 100% H by kinetic energy.

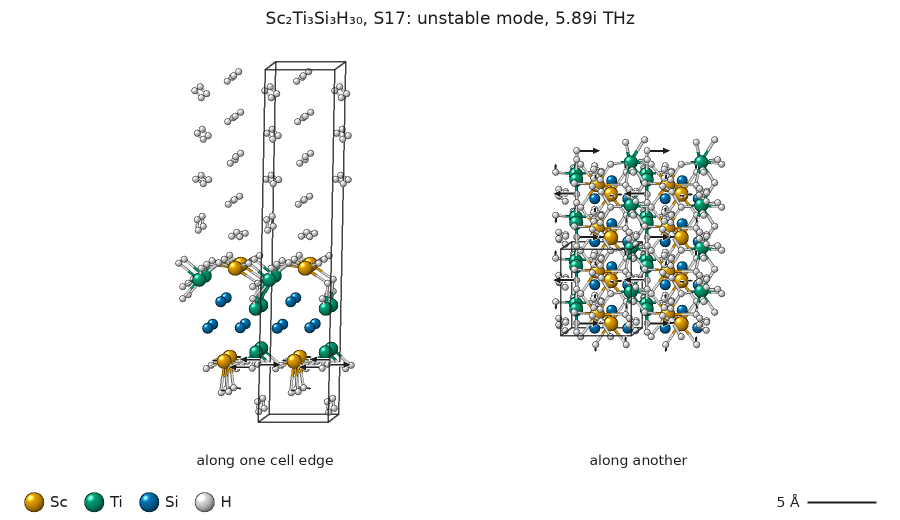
The softest mode of S17 among the wave vectors that the supercell holds, 5.89i THz at q = (0.5, 0, 0.5) in the primitive cell's axes, which is 69% Sc and 27% H by kinetic energy. Moved along it and relaxed, the structure fell by 0.7 meV/atom. The arrows give the atoms' displacements, much enlarged and seen along two edges of the cell. Those under 15% of the largest are left out.
